# The Hubbard U: Yb5Tl3F24, polymorph F1

The nominal charges in Yb5Tl3F24 are Yb +3, Tl +3 and F -1.

Semilocal functionals spread the electrons of a partly filled d or f shell too far, because each electron partly repels itself. DFT+U adds a penalty on fractional occupations of that shell, and its strength U has to come from somewhere. Here it is calculated in VASP 6.6.1 with r²SCAN.

The structure is state S521 of polymorph F1. These are its lattice vectors in Å, and its atoms with their fractional coordinates:

```
   7.5911    0.0000    0.0000
  -2.1145    7.2963    0.0000
  -2.7396   -3.6379    6.8138
1 F 0.9435 0.7815 0.6797
2 F 0.8815 0.9097 0.9984
3 F 0.8477 0.5116 0.8105
4 F 0.2643 0.0968 0.3179
5 F 0.4517 0.2840 0.6899
6 F 0.0317 0.6959 0.1809
7 F 0.3894 0.4267 0.9984
8 F 0.5464 0.5116 0.4992
9 F 0.3461 0.0134 0.8173
10 F 0.7610 0.5982 0.3101
11 F 0.0572 0.0382 0.5016
12 F 0.7723 0.3026 0.0014
13 F 0.6673 0.1385 0.4986
14 F 0.1586 0.6316 0.4998
15 F 0.9913 0.1579 0.8186
16 F 0.4021 0.7358 0.3126
17 F 0.5902 0.9273 0.6891
18 F 0.1762 0.3413 0.1892
19 F 0.2803 0.8028 0.0012
20 F 0.5344 0.2020 0.1875
21 F 0.4882 0.6543 0.8107
22 F 0.9022 0.2395 0.3120
23 F 0.0900 0.4276 0.6876
24 F 0.6760 0.8422 0.1832
25 Yb 0.6832 0.5514 0.9971
26 Yb 0.8002 0.4349 0.4983
27 Yb 0.1366 0.5034 0.9986
28 Yb 0.2535 0.3835 0.5027
29 Yb 0.6352 0.0063 0.0013
30 Tl 0.1801 0.0473 0.0023
31 Tl 0.2966 0.9288 0.5003
32 Tl 0.7551 0.8908 0.4979
```

## The U that matches a hybrid functional

A hybrid functional removes part of the same self-interaction error as a U does, with no parameter for each element. So one way to fix U is to ask at which value r²SCAN+U leaves the same moment on the open shell as HSE06 does. That moment measures how far the shell's electrons are shared with its neighbours. All these runs have the cell of 32 atoms, a 2×2×2 k-mesh and a cutoff of 500 eV, so that they can be compared directly. The U has Dudarev's form, in which it stands for U − J. Every run starts from the orbitals at U = 4 eV, directly or through its neighbours in U, and is restarted if it doesn't settle, sometimes from free atoms. The inputs shown are excerpts, and the cycles shown are the last start's last. HSE06 has PRECFOCK = Fast. In the tables of moments, ion 25 is Yb, ion 26 is Yb, ion 27 is Yb, ion 28 is Yb, ion 29 is Yb.

### r²SCAN+U at U = 0 eV

```
DAV:  25    -0.518052580250E+03    0.80333E-04   -0.75306E-05  5250   0.206E-01    0.178E+00
DAV:  26    -0.518052607167E+03   -0.26917E-04   -0.18753E-04  8265   0.606E-02
   1 F= -.51805261E+03 E0= -.51805261E+03  d E =-.118490E-32  mag=     3.0000

 magnetization (x)
# of ion       s       p       d       f       tot
   25       -0.007  -0.051   0.004   0.974   0.919
   26       -0.007  -0.051   0.003   0.974   0.919
   27       -0.007  -0.051   0.004   0.974   0.919
   28        0.007   0.052  -0.003  -0.978  -0.922
   29       -0.007  -0.051   0.004   0.975   0.920
```

| Spin | Highest filled level (eV) | Lowest empty level (eV) |
| --- | --- | --- |
| 1 | 1.3294 | 2.4900 |
| 2 | 1.4127 | 2.4872 |

The gap is 2.4872 − (1.4127) = 1.0745 eV.

### r²SCAN+U at U = 2 eV

```
DAV:  20    -0.517759597189E+03    0.73269E-06   -0.39399E-04 11760   0.127E-01    0.183E+00
DAV:  21    -0.517759574747E+03    0.22442E-04   -0.12203E-05  4320   0.113E-01
   1 F= -.51775957E+03 E0= -.51775957E+03  d E =-.686065E-22  mag=     3.0000

 magnetization (x)
# of ion       s       p       d       f       tot
   25       -0.007  -0.052   0.004   0.984   0.929
   26       -0.007  -0.052   0.004   0.984   0.929
   27       -0.007  -0.052   0.004   0.984   0.929
   28        0.007   0.052  -0.003  -0.987  -0.931
   29       -0.007  -0.052   0.004   0.985   0.930
```

| Spin | Highest filled level (eV) | Lowest empty level (eV) |
| --- | --- | --- |
| 1 | 0.4704 | 3.4674 |
| 2 | 0.5315 | 3.4479 |

The gap is 3.4479 − (0.5315) = 2.9164 eV.

### r²SCAN+U at U = 4 eV

```
ENCUT = 500
LASPH = True
LMAXMIX = 6
EDIFF = 3.2e-05
ISMEAR = 0
SIGMA = 0.03
ISPIN = 2
LDAU = True
LDAUTYPE = 2
LDAUL = -1 3 -1
LDAUU = 0 4 0
LDAUJ = 0 0 0
METAGGA = R2SCAN
ISTART = 1
ICHARG = 0
```

```
DAV:   4    -0.517534919660E+03   -0.80165E-05   -0.23859E-06  5505   0.104E-01    0.550E-02
DAV:   5    -0.517534922334E+03   -0.26736E-05   -0.43668E-06  5310   0.338E-02
   1 F= -.51753492E+03 E0= -.51753492E+03  d E =-.909555E-76  mag=     3.0000

 magnetization (x)
# of ion       s       p       d       f       tot
   25       -0.007  -0.052   0.004   0.989   0.934
   26       -0.007  -0.052   0.004   0.989   0.934
   27       -0.007  -0.052   0.004   0.990   0.934
   28        0.007   0.052  -0.003  -0.991  -0.935
   29       -0.007  -0.052   0.004   0.990   0.935
```

| Spin | Highest filled level (eV) | Lowest empty level (eV) |
| --- | --- | --- |
| 1 | 0.1905 | 3.7863 |
| 2 | 0.2167 | 3.7893 |

The gap is 3.7863 − (0.2167) = 3.5696 eV.

### r²SCAN+U at U = 6 eV

```
DAV:  19    -0.517360680933E+03    0.68410E-04   -0.35211E-05  4545   0.628E-02    0.276E+00
DAV:  20    -0.517360652255E+03    0.28678E-04   -0.12004E-05  4320   0.595E-02
   1 F= -.51736065E+03 E0= -.51736065E+03  d E =-.816964E-82  mag=     3.0000

 magnetization (x)
# of ion       s       p       d       f       tot
   25       -0.007  -0.052   0.004   0.993   0.937
   26       -0.007  -0.052   0.004   0.993   0.937
   27       -0.007  -0.052   0.004   0.993   0.937
   28        0.007   0.052  -0.003  -0.994  -0.938
   29       -0.007  -0.052   0.004   0.993   0.938
```

| Spin | Highest filled level (eV) | Lowest empty level (eV) |
| --- | --- | --- |
| 1 | 0.1804 | 3.7808 |
| 2 | 0.1885 | 3.7846 |

The gap is 3.7808 − (0.1885) = 3.5923 eV.

### r²SCAN+U at U = 8 eV

```
DAV:  24    -0.517226304384E+03   -0.35187E-05   -0.20103E-06  5100   0.973E-03    0.120E+00
DAV:  25    -0.517226301931E+03    0.24529E-05   -0.93310E-07  4320   0.116E-02
   1 F= -.51722630E+03 E0= -.51722630E+03  d E =-.204869E-80  mag=     3.0000

 magnetization (x)
# of ion       s       p       d       f       tot
   25       -0.007  -0.052   0.004   0.995   0.939
   26       -0.007  -0.052   0.004   0.995   0.939
   27       -0.007  -0.052   0.004   0.995   0.940
   28        0.007   0.052  -0.003  -0.996  -0.939
   29       -0.007  -0.052   0.004   0.995   0.940
```

| Spin | Highest filled level (eV) | Lowest empty level (eV) |
| --- | --- | --- |
| 1 | 0.1848 | 3.7827 |
| 2 | 0.1883 | 3.7867 |

The gap is 3.7827 − (0.1883) = 3.5944 eV.

### r²SCAN+U at U = 10 eV

```
DAV:  23    -0.517127130552E+03   -0.12721E-03   -0.97363E-05  6570   0.738E-02    0.571E-01
DAV:  24    -0.517127137895E+03   -0.73430E-05   -0.25732E-05  4470   0.405E-02
   1 F= -.51712714E+03 E0= -.51712714E+03  d E =-.586904E-81  mag=     3.0000

 magnetization (x)
# of ion       s       p       d       f       tot
   25       -0.007  -0.052   0.004   0.996   0.941
   26       -0.007  -0.052   0.004   0.997   0.941
   27       -0.007  -0.052   0.004   0.997   0.941
   28        0.007   0.052  -0.003  -0.997  -0.940
   29       -0.007  -0.052   0.004   0.997   0.941
```

| Spin | Highest filled level (eV) | Lowest empty level (eV) |
| --- | --- | --- |
| 1 | 0.1799 | 3.7788 |
| 2 | 0.1811 | 3.7828 |

The gap is 3.7788 − (0.1811) = 3.5977 eV.

### HSE06

```
ENCUT = 500
LASPH = True
LMAXMIX = 6
EDIFF = 0.000128
ISMEAR = 0
SIGMA = 0.03
ISPIN = 2
GGA = PE
LHFCALC = True
HFSCREEN = 0.20787
PRECFOCK = Fast
ISTART = 1
ICHARG = 0
```

```
DAV:   4    -0.213331439413E+03   -0.11710E-04   -0.40362E-05  4320   0.105E-01    0.300E-01
DAV:   5    -0.213331452292E+03   -0.12880E-04   -0.45095E-05  4320   0.906E-02
   1 F= -.21333145E+03 E0= -.21333145E+03  d E =-.176139E-48  mag=     3.0000

 magnetization (x)
# of ion       s       p       d       f       tot
   25       -0.003  -0.018   0.003   0.990   0.972
   26       -0.003  -0.018   0.003   0.990   0.972
   27       -0.003  -0.018   0.003   0.991   0.973
   28        0.003   0.019  -0.002  -0.992  -0.973
   29       -0.003  -0.018   0.003   0.991   0.973
```

| Spin | Highest filled level (eV) | Lowest empty level (eV) |
| --- | --- | --- |
| 1 | -0.8757 | 4.1541 |
| 2 | -0.8495 | 4.1564 |

The gap is 4.1541 − (-0.8495) = 5.0036 eV.

### Matching

HSE06's gap is 5.0036 eV, and the scan's gaps run from 1.0745 to 3.5977 eV. No two neighbouring runs with a gap and HSE06's spin state lie on either side of it, so the gap fixes no U.

The gap reaches half of HSE06's at U = 0 + 2 × (2.5018 − 1.0745) / (2.9164 − 1.0745) = 1.55 eV. No shell that gets a U is given a lower one, so that the crystal stays clearly an insulator, as it is in HSE06.

Yb's mean moment is 0.9908 μB in HSE06, and 0.9898 and 0.9932 at U = 4 and 6 eV. So U = 4 + 2 × (0.9908 − 0.9898) / (0.9932 − 0.9898) = 4.59 eV. Atom by atom the same working gives 4.50, 4.50, 4.67, 4.67, 4.67, and those that match have a standard deviation of 0.08 eV. The moment changes by 0.0017 μB per eV there, so its last printed digit is worth 0.59 eV. In quadrature these give ± 0.59 eV, which is numerical only.

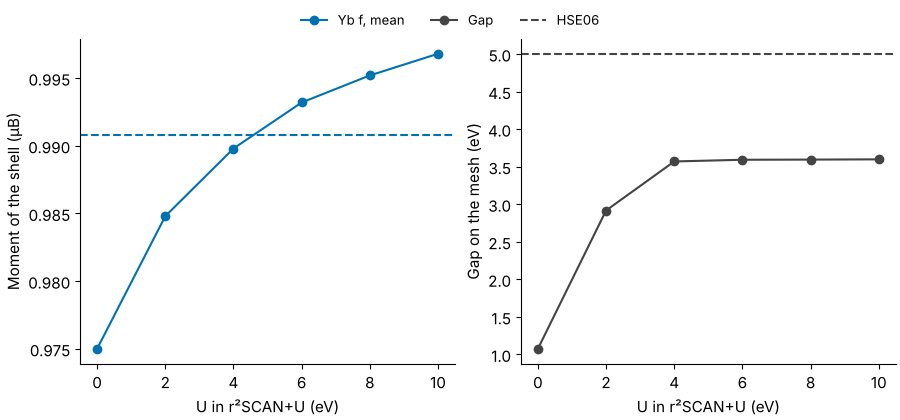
The open shell's moment (left) and the gap (right) in r²SCAN+U against U. The dashed lines are HSE06's values on the same cell and k-mesh.

## The U that is adopted

All of this crystal's polymorphs share one U for each element, so that their results can be compared. It was fixed on polymorph F1, and is rounded to 0.1 eV. Yb takes the U that matches HSE06's moment, as neither the gap nor a linear response had fixed this f shell's own U.

| Element | U (eV) | Fixed by |
| --- | --- | --- |
| Yb | 4.5 | HSE06's moment |

That U was fixed without the runs above, on state F1-5 of polymorph F1, which gave this scan.

A hybrid functional removes part of the same self-interaction error as a U does, with no parameter for each element. So one way to fix U is to ask at which value r²SCAN+U leaves the same moment on the open shell as HSE06 does. That moment measures how far the shell's electrons are shared with its neighbours. All these runs have the cell of 32 atoms, a 2×2×2 k-mesh and a cutoff of 500 eV, so that they can be compared directly. The U has Dudarev's form, in which it stands for U − J. Every run starts from the orbitals at U = 4 eV, directly or through its neighbours in U, and is restarted if it doesn't settle, sometimes from free atoms. The inputs shown are excerpts, and the cycles shown are the last start's last. HSE06 has PRECFOCK = Fast. In the tables of moments, ion 25 is Yb, ion 26 is Yb, ion 27 is Yb, ion 28 is Yb, ion 29 is Yb.

### r²SCAN+U at U = 0 eV, in state F1-5

```
DAV:  19    -0.518055776938E+03    0.35980E-06   -0.35559E-04  7680   0.922E-02    0.181E+00
DAV:  20    -0.518055768901E+03    0.80366E-05   -0.15706E-05  3570   0.441E-02
   1 F= -.51805577E+03 E0= -.51805577E+03  d E =-.128573E-22  mag=     1.0000

 magnetization (x)
# of ion       s       p       d       f       tot
   25       -0.007  -0.051   0.004   0.974   0.919
   26       -0.007  -0.051   0.004   0.974   0.919
   27        0.007   0.051  -0.004  -0.974  -0.919
   28       -0.007  -0.051   0.004   0.975   0.920
   29        0.007   0.051  -0.004  -0.974  -0.919
```

| Spin | Highest filled level (eV) | Lowest empty level (eV) |
| --- | --- | --- |
| 1 | 1.3293 | 2.5202 |
| 2 | 1.3497 | 2.4481 |

The gap is 2.4481 − (1.3497) = 1.0984 eV.

### r²SCAN+U at U = 2 eV, in state F1-5

```
DAV:  22    -0.517760252748E+03    0.53667E-03   -0.57983E-04  7905   0.468E-01    0.142E+00
DAV:  23    -0.517760262908E+03   -0.10160E-04   -0.13470E-04  5835   0.610E-02
   1 F= -.51776026E+03 E0= -.51776026E+03  d E =-.164907E-13  mag=     1.0000

 magnetization (x)
# of ion       s       p       d       f       tot
   25       -0.007  -0.052   0.004   0.984   0.929
   26       -0.007  -0.052   0.004   0.984   0.929
   27        0.007   0.052  -0.004  -0.984  -0.929
   28       -0.007  -0.052   0.004   0.985   0.930
   29        0.007   0.052  -0.004  -0.984  -0.929
```

| Spin | Highest filled level (eV) | Lowest empty level (eV) |
| --- | --- | --- |
| 1 | 0.4771 | 3.5015 |
| 2 | 0.4957 | 3.4202 |

The gap is 3.4202 − (0.4957) = 2.9245 eV.

### r²SCAN+U at U = 4 eV, in state F1-5

```
ENCUT = 500
LASPH = True
LMAXMIX = 6
EDIFF = 3.2e-05
ISMEAR = 0
SIGMA = 0.03
ISPIN = 2
LDAU = True
LDAUTYPE = 2
LDAUL = -1 3 -1
LDAUU = 0 4 0
LDAUJ = 0 0 0
METAGGA = R2SCAN
ISTART = 1
ICHARG = 0
```

```
DAV:   4    -0.517533617539E+03   -0.55146E-06   -0.58880E-06  4725   0.281E-02    0.186E-01
DAV:   5    -0.517533618947E+03   -0.14081E-05   -0.78968E-06  4590   0.167E-01
   1 F= -.51753362E+03 E0= -.51753362E+03  d E =-.705333-110  mag=     1.0000

 magnetization (x)
# of ion       s       p       d       f       tot
   25       -0.007  -0.052   0.004   0.989   0.934
   26       -0.007  -0.052   0.004   0.989   0.934
   27        0.007   0.052  -0.004  -0.990  -0.935
   28       -0.007  -0.052   0.004   0.990   0.935
   29        0.007   0.052  -0.004  -0.990  -0.935
```

| Spin | Highest filled level (eV) | Lowest empty level (eV) |
| --- | --- | --- |
| 1 | 0.1848 | 3.8486 |
| 2 | 0.1924 | 3.8310 |

The gap is 3.8310 − (0.1924) = 3.6386 eV.

### r²SCAN+U at U = 6 eV, in state F1-5

```
DAV:  23    -0.517357534725E+03    0.71283E-04   -0.61163E-05  3495   0.680E-02    0.256E+00
DAV:  24    -0.517357555822E+03   -0.21097E-04   -0.19535E-05  3240   0.409E-02
   1 F= -.51735756E+03 E0= -.51735756E+03  d E =-.326355E-52  mag=     1.0000

 magnetization (x)
# of ion       s       p       d       f       tot
   25       -0.007  -0.052   0.004   0.993   0.938
   26       -0.007  -0.052   0.004   0.993   0.938
   27        0.007   0.052  -0.004  -0.993  -0.938
   28       -0.007  -0.052   0.004   0.993   0.938
   29        0.007   0.052  -0.004  -0.993  -0.938
```

| Spin | Highest filled level (eV) | Lowest empty level (eV) |
| --- | --- | --- |
| 1 | 0.1738 | 3.8432 |
| 2 | 0.1759 | 3.8369 |

The gap is 3.8369 − (0.1759) = 3.6610 eV.

### r²SCAN+U at U = 8 eV, in state F1-5

```
DAV:  13    -0.517223815397E+03    0.22563E-03   -0.76515E-05  4005   0.130E-01    0.347E+00
DAV:  14    -0.517223836914E+03   -0.21516E-04   -0.25446E-04  6210   0.660E-02
   1 F= -.51722384E+03 E0= -.51722384E+03  d E =-.144966E-51  mag=     1.0000

 magnetization (x)
# of ion       s       p       d       f       tot
   25       -0.007  -0.052   0.004   0.995   0.939
   26       -0.007  -0.052   0.004   0.995   0.939
   27        0.007   0.052  -0.004  -0.995  -0.939
   28       -0.007  -0.052   0.004   0.995   0.939
   29        0.007   0.052  -0.004  -0.995  -0.939
```

| Spin | Highest filled level (eV) | Lowest empty level (eV) |
| --- | --- | --- |
| 1 | 0.1504 | 3.8276 |
| 2 | 0.1511 | 3.8244 |

The gap is 3.8244 − (0.1511) = 3.6733 eV.

### r²SCAN+U at U = 10 eV, in state F1-5

```
DAV:  14    -0.517122192990E+03   -0.36595E-03   -0.21830E-04  7020   0.201E-01    0.255E+00
DAV:  15    -0.517122223053E+03   -0.30064E-04   -0.19213E-04  6735   0.349E-01
   1 F= -.51712222E+03 E0= -.51712222E+03  d E =-.126217E-49  mag=     1.0000

 magnetization (x)
# of ion       s       p       d       f       tot
   25       -0.007  -0.052   0.004   0.997   0.941
   26       -0.007  -0.052   0.004   0.997   0.941
   27        0.007   0.052  -0.004  -0.997  -0.941
   28       -0.007  -0.052   0.004   0.997   0.941
   29        0.007   0.052  -0.004  -0.997  -0.941
```

| Spin | Highest filled level (eV) | Lowest empty level (eV) |
| --- | --- | --- |
| 1 | 0.1521 | 3.8272 |
| 2 | 0.1526 | 3.8259 |

The gap is 3.8259 − (0.1526) = 3.6733 eV.

### HSE06, in state F1-5

```
ENCUT = 500
LASPH = True
LMAXMIX = 6
EDIFF = 0.000128
ISMEAR = 0
SIGMA = 0.03
ISPIN = 2
GGA = PE
LHFCALC = True
HFSCREEN = 0.20787
PRECFOCK = Fast
ISTART = 1
ICHARG = 0
```

```
DAV:   4    -0.213317512830E+03   -0.90029E-05   -0.76154E-05  3240   0.991E-02    0.200E-01
DAV:   5    -0.213317520373E+03   -0.75437E-05   -0.52251E-05  3240   0.807E-02
   1 F= -.21331752E+03 E0= -.21331752E+03  d E =-.507419E-50  mag=     1.0000

 magnetization (x)
# of ion       s       p       d       f       tot
   25       -0.002  -0.018   0.003   0.990   0.972
   26       -0.002  -0.018   0.003   0.990   0.972
   27        0.002   0.018  -0.003  -0.991  -0.973
   28       -0.002  -0.018   0.003   0.990   0.972
   29        0.002   0.018  -0.003  -0.991  -0.973
```

| Spin | Highest filled level (eV) | Lowest empty level (eV) |
| --- | --- | --- |
| 1 | -0.8849 | 4.2145 |
| 2 | -0.8764 | 4.2026 |

The gap is 4.2026 − (-0.8764) = 5.0790 eV.

### Matching, in state F1-5

HSE06's gap is 5.0790 eV, and the scan's gaps run from 1.0984 to 3.6733 eV. No two neighbouring runs with a gap and HSE06's spin state lie on either side of it, so the gap fixes no U.

The gap reaches half of HSE06's at U = 0 + 2 × (2.5395 − 1.0984) / (2.9245 − 1.0984) = 1.58 eV. No shell that gets a U is given a lower one, so that the crystal stays clearly an insulator, as it is in HSE06.

Yb's mean moment is 0.9904 μB in HSE06, and 0.9896 and 0.9930 at U = 4 and 6 eV. So U = 4 + 2 × (0.9904 − 0.9896) / (0.9930 − 0.9896) = 4.47 eV. Atom by atom the same working gives 4.50, 4.50, 4.67, 4.00, 4.67, and those that match have a standard deviation of 0.24 eV. The moment changes by 0.0017 μB per eV there, so its last printed digit is worth 0.59 eV. In quadrature these give ± 0.64 eV, which is numerical only.

## Wall times of this state's runs

```
VASP, r²SCAN+U at U = 4 eV, begun from free atoms: 32 atoms, 2×2×2 k-mesh, 5741 s with any restarts, on 60 CPU cores (AMD EPYC)
VASP, r²SCAN+U at U = 2 eV, begun from another U's orbitals: 32 atoms, 2×2×2 k-mesh, 263 s with any restarts, on 60 CPU cores (AMD EPYC)
VASP, r²SCAN+U at U = 0 eV, begun from another U's orbitals: 32 atoms, 2×2×2 k-mesh, 294 s with any restarts, on 60 CPU cores (AMD EPYC)
VASP, r²SCAN+U at U = 6 eV, begun from another U's orbitals: 32 atoms, 2×2×2 k-mesh, 252 s with any restarts, on 60 CPU cores (AMD EPYC)
VASP, r²SCAN+U at U = 8 eV, begun from another U's orbitals: 32 atoms, 2×2×2 k-mesh, 544 s with any restarts, on 60 CPU cores (AMD EPYC)
VASP, r²SCAN+U at U = 10 eV, begun from another U's orbitals: 32 atoms, 2×2×2 k-mesh, 277 s with any restarts, on 60 CPU cores (AMD EPYC)
VASP, HSE06, begun from r²SCAN+U's orbitals: 32 atoms, 2×2×2 k-mesh, 6262 s with any restarts, on 60 CPU cores (AMD EPYC)
```

## Limits

The open shells' moments start with some opposed to the others. That need not be the lowest spin order, so gaps in another order or on another k-mesh will differ. There is no spin–orbit coupling, and the atoms are held where r²SCAN+rVV10 put them. The runs leave out rVV10. A U belongs to the projectors on which it acts, here those of VASP's Yb_h, and doesn't carry over to another code or another PAW file. An open f shell can have several metastable orbital fillings, which weren't searched, and its moment here is of spin alone. The moment on Yb changes by only 0.0017 μB per eV, so it fixes the Hubbard U poorly. The linear response of Yb (atom 28) in 32 atoms has no result, as its electrons didn't settle. The adopted U was fixed earlier, on state F1-5 of polymorph F1, and can differ from this state's.
